# The melt: density, structure, diffusion, conductivity and viscosity: Ga2Sb5F21, polymorph S2

The nominal charges in Ga2Sb5F21 are Ga +3, Sb +3 and F -1.

Classical molecular dynamics of the melt in a learned interatomic potential, with diffusion from mean squared displacements and viscosity from the Green–Kubo relation. A melt has no memory of a polymorph, so this holds for the composition. The box holds 336 atoms for 246 ps, so the melt cannot part into two liquids or lose a gas as a real one might, and diffusion in so small a box is somewhat too slow. The nuclei are classical, and the potential has no explicit electrons.

A box of 336 atoms was melted at 1200 K and drawn out into a cube. Copies were run at 1.05, 1.2 and 1.35 times 780 K, from which a slab of polymorph S2 showed signs of melting beside its melt in the runs on the crystal. The melting point may lie well below that. Each settled for 36 ps and was measured for 60 ps at zero pressure, and then ran for 150 ps at its mean volume with a weak thermostat. The time step was 2 fs.

A run is left out if it swelled to over 2.5 times the volume of the crystal at rest, as when something boils off, or if its volume drifted steadily by over 6% from the first three tenths of the measured stretch to the last three. So is any run hotter than one that swelled. A first set of runs, a third as long, had not settled. So here a run may drift by up to 12%, and must agree with the first within their combined error.

| T (K) | Volume over the crystal's | In a shorter run | Drift (%) | Kept |
| --- | --- | --- | --- | --- |
| 820 | 1.47 ± 0.03 | 1.51 ± 0.07 | 2.2 | yes |
| 940 | 1.73 ± 0.07 | 1.79 ± 0.06 | -8.3 | yes |
| 1050 | 2.00 ± 0.12 | 1.95 ± 0.06 | 11.3 | yes |

At 940 and 1050 K the volume still changed by over 3%, so the values there are rough.

## Density and heat capacity

The enthalpy is measured from the crystal at rest, whose volume is 14.48 Å³ per atom. Errors are from five blocks, and are doubled, since a melt's blocks are correlated. The density is 1.66054 × 40.972/V, where 40.972 is the mean atomic mass.

| T set (K) | T found (K) | Enthalpy (meV/atom) | V (Å³/atom) | Density (g/cm³) |
| --- | --- | --- | --- | --- |
| 820 | 823 | 298.0 ± 4.4 | 21.29 ± 0.39 | 3.195 ± 0.059 |
| 940 | 949 | 356.8 ± 4.5 | 25.06 ± 0.97 | 2.715 ± 0.105 |
| 1050 | 1052 | 398.2 ± 1.9 | 28.90 ± 1.73 | 2.354 ± 0.141 |

A melt that is still settling, or boiling, shows a drift. These are successive tenths of each measured stretch, as the enthalpy and V.

| Tenth | 820 K | 940 K | 1050 K |
| --- | --- | --- | --- |
| 1 | 297.0, 21.13 | 356.3, 25.19 | 397.8, 27.00 |
| 2 | 287.6, 21.35 | 360.7, 25.81 | 404.5, 28.35 |
| 3 | 289.9, 20.65 | 359.5, 26.50 | 394.4, 25.83 |
| 4 | 297.7, 20.83 | 360.3, 25.75 | 400.0, 26.71 |
| 5 | 295.9, 20.99 | 359.7, 26.41 | 393.7, 29.13 |
| 6 | 302.3, 21.11 | 363.3, 25.25 | 399.4, 30.48 |
| 7 | 305.7, 22.34 | 360.3, 24.64 | 398.9, 31.07 |
| 8 | 303.1, 21.41 | 351.0, 23.97 | 393.9, 31.38 |
| 9 | 304.5, 22.25 | 348.9, 23.52 | 399.7, 30.48 |
| 10 | 295.8, 20.86 | 348.3, 23.61 | 400.0, 28.53 |

A straight line's slope is Σ (T − T̄) y / Σ (T − T̄)², with the temperatures found, and its error is from the points' errors or their scatter, whichever is larger. With y = ln V the expansion is 35.04/26309 = 1332 ± 266 × 10⁻⁶/K, and with y the enthalpy the heat capacity is 11548/26309 = 0.4390 meV/K per atom, or 5.09 ± 0.25 k.

## Structure

g(r) is the density of one element's atoms at a distance r from another's, over their mean density. It was gathered in steps of 0.05 Å, and is printed in steps of 0.1 Å from the first that isn't empty.

At 820 K:

| r (Å) | F–F | F–Ga | F–Sb | Ga–Ga | Ga–Sb | Sb–Sb |
| --- | --- | --- | --- | --- | --- | --- |
| 1.55 | 0 | 0.01 | 0 | 0 | 0 | 0 |
| 1.65 | 0 | 1.53 | 0 | 0 | 0 | 0 |
| 1.75 | 0 | 9.29 | 0.37 | 0 | 0 | 0 |
| 1.85 | 0 | 11.24 | 6.49 | 0 | 0 | 0 |
| 1.95 | 0 | 6.82 | 7.72 | 0 | 0 | 0 |
| 2.05 | 0 | 2.87 | 2.47 | 0 | 0 | 0 |
| 2.15 | 0.02 | 1.09 | 1.00 | 0 | 0 | 0 |
| 2.25 | 0.14 | 0.50 | 0.68 | 0 | 0 | 0 |
| 2.35 | 0.54 | 0.27 | 0.62 | 0 | 0 | 0 |
| 2.45 | 1.27 | 0.16 | 0.63 | 0 | 0 | 0 |
| 2.55 | 2.10 | 0.13 | 0.68 | 0.01 | 0 | 0 |
| 2.65 | 2.63 | 0.11 | 0.72 | 0.06 | 0 | 0 |
| 2.75 | 2.58 | 0.13 | 0.73 | 0.22 | 0 | 0 |
| 2.85 | 2.19 | 0.15 | 0.74 | 0.96 | 0 | 0 |
| 2.95 | 1.71 | 0.19 | 0.72 | 1.96 | 0 | 0 |
| 3.05 | 1.34 | 0.26 | 0.68 | 2.27 | 0.03 | 0 |
| 3.15 | 1.05 | 0.37 | 0.67 | 1.74 | 0.12 | 0 |
| 3.25 | 0.90 | 0.52 | 0.63 | 1.66 | 0.30 | 0 |
| 3.35 | 0.80 | 0.66 | 0.62 | 3.14 | 0.40 | 0.01 |
| 3.45 | 0.76 | 0.85 | 0.62 | 5.98 | 0.57 | 0.05 |
| 3.55 | 0.75 | 0.99 | 0.64 | 8.24 | 0.88 | 0.11 |
| 3.65 | 0.77 | 1.13 | 0.68 | 8.03 | 1.26 | 0.25 |
| 3.75 | 0.79 | 1.20 | 0.72 | 5.11 | 1.81 | 0.43 |
| 3.85 | 0.77 | 1.28 | 0.78 | 2.41 | 2.25 | 0.69 |
| 3.95 | 0.77 | 1.33 | 0.82 | 0.93 | 2.11 | 0.97 |
| 4.05 | 0.77 | 1.44 | 0.89 | 0.46 | 1.81 | 1.37 |
| 4.15 | 0.80 | 1.53 | 0.97 | 0.38 | 1.43 | 1.68 |
| 4.25 | 0.86 | 1.64 | 1.02 | 0.29 | 1.17 | 1.93 |
| 4.35 | 0.92 | 1.66 | 1.07 | 0.47 | 1.01 | 2.00 |
| 4.45 | 0.96 | 1.60 | 1.11 | 0.53 | 0.93 | 1.96 |
| 4.55 | 1.01 | 1.46 | 1.13 | 0.54 | 0.86 | 1.93 |
| 4.65 | 1.05 | 1.27 | 1.10 | 0.72 | 0.82 | 1.79 |
| 4.75 | 1.08 | 1.09 | 1.11 | 0.86 | 0.83 | 1.68 |
| 4.85 | 1.11 | 0.93 | 1.08 | 1.03 | 0.82 | 1.51 |
| 4.95 | 1.13 | 0.88 | 1.08 | 1.14 | 0.85 | 1.39 |
| 5.05 | 1.15 | 0.82 | 1.05 | 1.25 | 0.89 | 1.30 |
| 5.15 | 1.15 | 0.82 | 1.04 | 1.27 | 0.91 | 1.19 |
| 5.25 | 1.14 | 0.90 | 1.01 | 1.27 | 0.94 | 1.12 |
| 5.35 | 1.11 | 0.95 | 0.99 | 1.44 | 0.94 | 1.06 |
| 5.45 | 1.07 | 1.00 | 1.00 | 1.32 | 0.92 | 1.02 |
| 5.55 | 1.05 | 0.98 | 0.99 | 1.41 | 0.95 | 0.98 |
| 5.65 | 1.02 | 0.99 | 0.99 | 1.28 | 0.94 | 0.95 |
| 5.75 | 1.00 | 1.02 | 1.01 | 1.45 | 0.95 | 0.95 |
| 5.85 | 0.98 | 1.04 | 1.00 | 1.38 | 0.94 | 0.90 |
| 5.95 | 0.97 | 1.06 | 1.01 | 1.40 | 0.97 | 0.92 |

At 940 K:

| r (Å) | F–F | F–Ga | F–Sb | Ga–Ga | Ga–Sb | Sb–Sb |
| --- | --- | --- | --- | --- | --- | --- |
| 1.55 | 0 | 0.03 | 0 | 0 | 0 | 0 |
| 1.65 | 0 | 3.39 | 0 | 0 | 0 | 0 |
| 1.75 | 0 | 12.87 | 0.66 | 0 | 0 | 0 |
| 1.85 | 0 | 10.53 | 8.26 | 0 | 0 | 0 |
| 1.95 | 0 | 5.46 | 8.71 | 0 | 0 | 0 |
| 2.05 | 0 | 2.40 | 2.63 | 0 | 0 | 0 |
| 2.15 | 0.03 | 1.11 | 0.96 | 0 | 0 | 0 |
| 2.25 | 0.18 | 0.57 | 0.63 | 0 | 0 | 0 |
| 2.35 | 0.53 | 0.33 | 0.59 | 0 | 0 | 0 |
| 2.45 | 1.22 | 0.23 | 0.60 | 0 | 0 | 0 |
| 2.55 | 2.00 | 0.20 | 0.67 | 0.01 | 0 | 0 |
| 2.65 | 2.48 | 0.21 | 0.68 | 0.04 | 0 | 0 |
| 2.75 | 2.59 | 0.22 | 0.72 | 0.20 | 0 | 0 |
| 2.85 | 2.33 | 0.24 | 0.75 | 0.86 | 0 | 0 |
| 2.95 | 1.89 | 0.27 | 0.72 | 1.74 | 0.01 | 0 |
| 3.05 | 1.51 | 0.37 | 0.69 | 2.18 | 0.04 | 0 |
| 3.15 | 1.20 | 0.44 | 0.67 | 1.90 | 0.16 | 0 |
| 3.25 | 0.98 | 0.56 | 0.65 | 2.20 | 0.35 | 0 |
| 3.35 | 0.86 | 0.64 | 0.64 | 3.01 | 0.56 | 0.02 |
| 3.45 | 0.80 | 0.77 | 0.66 | 4.38 | 0.78 | 0.07 |
| 3.55 | 0.77 | 0.87 | 0.66 | 5.73 | 1.09 | 0.13 |
| 3.65 | 0.75 | 0.99 | 0.68 | 5.09 | 1.42 | 0.29 |
| 3.75 | 0.75 | 1.08 | 0.72 | 3.84 | 1.77 | 0.48 |
| 3.85 | 0.75 | 1.19 | 0.77 | 2.08 | 2.01 | 0.65 |
| 3.95 | 0.76 | 1.26 | 0.83 | 1.04 | 2.06 | 0.95 |
| 4.05 | 0.77 | 1.35 | 0.88 | 0.71 | 1.84 | 1.21 |
| 4.15 | 0.81 | 1.43 | 0.94 | 0.61 | 1.59 | 1.47 |
| 4.25 | 0.86 | 1.48 | 0.99 | 0.65 | 1.45 | 1.68 |
| 4.35 | 0.91 | 1.50 | 1.03 | 0.65 | 1.34 | 1.73 |
| 4.45 | 0.96 | 1.47 | 1.08 | 0.70 | 1.19 | 1.78 |
| 4.55 | 1.00 | 1.38 | 1.09 | 0.81 | 1.15 | 1.74 |
| 4.65 | 1.04 | 1.27 | 1.11 | 0.80 | 1.04 | 1.68 |
| 4.75 | 1.06 | 1.16 | 1.10 | 0.93 | 1.00 | 1.57 |
| 4.85 | 1.09 | 1.05 | 1.08 | 0.98 | 0.96 | 1.39 |
| 4.95 | 1.11 | 0.95 | 1.07 | 0.99 | 0.94 | 1.35 |
| 5.05 | 1.12 | 0.93 | 1.07 | 1.05 | 0.87 | 1.26 |
| 5.15 | 1.12 | 0.90 | 1.04 | 1.08 | 0.97 | 1.19 |
| 5.25 | 1.12 | 0.91 | 1.04 | 1.11 | 0.94 | 1.10 |
| 5.35 | 1.11 | 0.92 | 1.04 | 1.09 | 0.98 | 1.05 |
| 5.45 | 1.09 | 0.96 | 1.04 | 0.97 | 0.93 | 1.06 |
| 5.55 | 1.07 | 0.99 | 1.03 | 1.08 | 0.96 | 1.03 |
| 5.65 | 1.04 | 1.00 | 1.01 | 1.04 | 0.97 | 0.98 |
| 5.75 | 1.03 | 1.02 | 1.02 | 1.08 | 0.94 | 0.95 |
| 5.85 | 1.01 | 1.05 | 1.01 | 1.06 | 0.97 | 0.94 |
| 5.95 | 0.98 | 1.06 | 1.01 | 1.04 | 0.95 | 0.92 |

At 1050 K:

| r (Å) | F–F | F–Ga | F–Sb | Ga–Ga | Ga–Sb | Sb–Sb |
| --- | --- | --- | --- | --- | --- | --- |
| 1.55 | 0 | 0.09 | 0 | 0 | 0 | 0 |
| 1.65 | 0 | 4.64 | 0 | 0 | 0 | 0 |
| 1.75 | 0 | 15.10 | 1.06 | 0 | 0 | 0 |
| 1.85 | 0 | 11.14 | 9.76 | 0 | 0 | 0 |
| 1.95 | 0 | 5.43 | 9.71 | 0 | 0 | 0 |
| 2.05 | 0 | 2.60 | 2.92 | 0 | 0 | 0 |
| 2.15 | 0.04 | 1.17 | 1.04 | 0 | 0 | 0 |
| 2.25 | 0.20 | 0.62 | 0.65 | 0 | 0 | 0 |
| 2.35 | 0.62 | 0.39 | 0.60 | 0 | 0 | 0 |
| 2.45 | 1.29 | 0.28 | 0.59 | 0 | 0 | 0 |
| 2.55 | 2.04 | 0.25 | 0.66 | 0.01 | 0 | 0 |
| 2.65 | 2.57 | 0.23 | 0.66 | 0.05 | 0 | 0 |
| 2.75 | 2.69 | 0.25 | 0.73 | 0.28 | 0 | 0 |
| 2.85 | 2.51 | 0.29 | 0.72 | 1.08 | 0 | 0 |
| 2.95 | 2.06 | 0.34 | 0.70 | 2.15 | 0.03 | 0 |
| 3.05 | 1.64 | 0.38 | 0.70 | 2.60 | 0.08 | 0 |
| 3.15 | 1.30 | 0.48 | 0.69 | 2.16 | 0.18 | 0 |
| 3.25 | 1.06 | 0.55 | 0.67 | 2.53 | 0.45 | 0.01 |
| 3.35 | 0.90 | 0.66 | 0.67 | 3.46 | 0.63 | 0.02 |
| 3.45 | 0.82 | 0.79 | 0.68 | 4.37 | 0.85 | 0.08 |
| 3.55 | 0.78 | 0.92 | 0.69 | 5.27 | 1.17 | 0.17 |
| 3.65 | 0.78 | 1.00 | 0.70 | 4.61 | 1.57 | 0.30 |
| 3.75 | 0.77 | 1.10 | 0.75 | 3.44 | 1.77 | 0.50 |
| 3.85 | 0.77 | 1.20 | 0.80 | 1.99 | 2.11 | 0.73 |
| 3.95 | 0.78 | 1.26 | 0.83 | 1.05 | 2.10 | 1.00 |
| 4.05 | 0.79 | 1.33 | 0.90 | 0.82 | 1.91 | 1.22 |
| 4.15 | 0.84 | 1.46 | 0.94 | 0.62 | 1.55 | 1.43 |
| 4.25 | 0.87 | 1.52 | 0.99 | 0.69 | 1.45 | 1.54 |
| 4.35 | 0.91 | 1.52 | 1.02 | 0.68 | 1.37 | 1.65 |
| 4.45 | 0.97 | 1.51 | 1.06 | 0.70 | 1.30 | 1.66 |
| 4.55 | 1.00 | 1.42 | 1.09 | 0.77 | 1.16 | 1.61 |
| 4.65 | 1.04 | 1.30 | 1.10 | 0.80 | 1.12 | 1.58 |
| 4.75 | 1.07 | 1.22 | 1.09 | 0.94 | 1.05 | 1.49 |
| 4.85 | 1.10 | 1.12 | 1.10 | 1.04 | 0.98 | 1.41 |
| 4.95 | 1.12 | 1.05 | 1.08 | 0.91 | 1.02 | 1.33 |
| 5.05 | 1.13 | 0.94 | 1.07 | 1.08 | 0.98 | 1.26 |
| 5.15 | 1.14 | 0.95 | 1.05 | 1.08 | 0.99 | 1.18 |
| 5.25 | 1.13 | 0.95 | 1.06 | 1.08 | 0.96 | 1.15 |
| 5.35 | 1.12 | 0.96 | 1.05 | 1.06 | 0.97 | 1.07 |
| 5.45 | 1.11 | 0.98 | 1.03 | 1.10 | 0.98 | 1.07 |
| 5.55 | 1.08 | 1.01 | 1.04 | 1.10 | 0.96 | 1.03 |
| 5.65 | 1.07 | 1.03 | 1.03 | 1.07 | 1.00 | 1.00 |
| 5.75 | 1.04 | 1.08 | 1.03 | 1.11 | 1.01 | 1.00 |
| 5.85 | 1.02 | 1.08 | 1.03 | 1.17 | 1.00 | 0.94 |
| 5.95 | 1.00 | 1.09 | 1.03 | 1.15 | 0.96 | 0.96 |

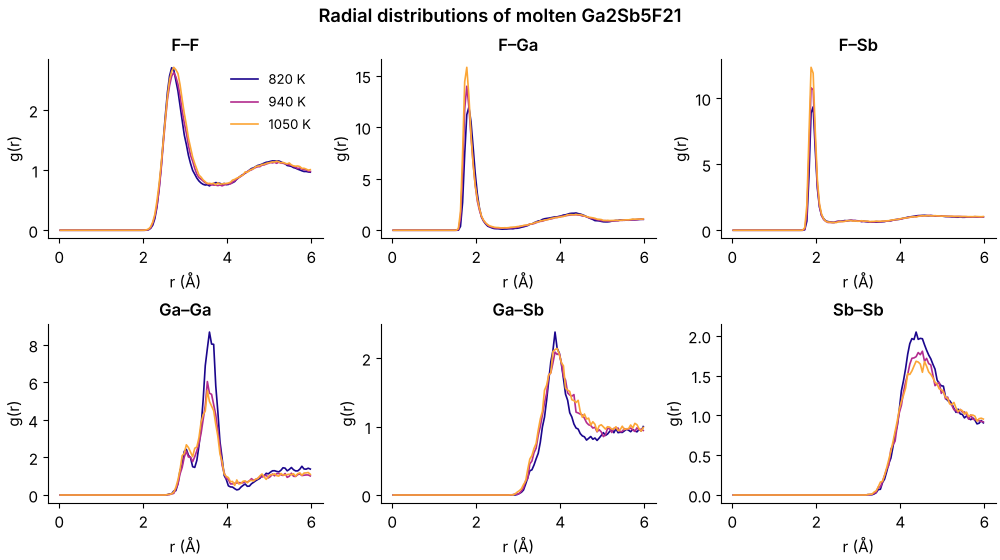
The radial distribution of each pair of elements in molten Ga2Sb5F21, at 820, 940 and 1050 K.

The number of neighbours is the integral of 4πr²ρ g(r) out to the minimum after the first peak, on the finer steps. A peak under 0.8 doesn't count, and a pair is left out unless g(r), smoothed, then falls to under 1 and under 0.6 of the peak within the range gathered.

| T (K) | Pair | Peak (Å) | Height | Minimum (Å) | Of the second round the first | Of the first round the second |
| --- | --- | --- | --- | --- | --- | --- |
| 820 | F–F | 2.68 | 2.7 | 3.55 | 6.68 | 6.68 |
| 940 | F–F | 2.73 | 2.6 | 3.80 | 6.86 | 6.86 |
| 1050 | F–F | 2.73 | 2.7 | 3.85 | 6.47 | 6.47 |
| 820 | F–Ga | 1.83 | 11.9 | 2.65 | 0.51 | 5.33 |
| 940 | F–Ga | 1.78 | 14.0 | 2.60 | 0.46 | 4.82 |
| 1050 | F–Ga | 1.78 | 15.8 | 2.65 | 0.45 | 4.68 |
| 820 | F–Sb | 1.93 | 9.3 | 3.40 | 1.39 | 5.85 |
| 940 | F–Sb | 1.88 | 10.8 | 2.40 | 0.76 | 3.21 |
| 1050 | F–Sb | 1.88 | 12.3 | 2.40 | 0.76 | 3.17 |
| 940 | Ga–Ga | 3.53 | 6.0 | 4.20 | 1.56 | 1.56 |
| 1050 | Ga–Ga | 3.53 | 5.6 | 4.30 | 1.40 | 1.40 |
| 820 | Ga–Sb | 3.88 | 2.4 | 4.90 | 3.39 | 1.36 |
| 940 | Ga–Sb | 3.88 | 2.1 | 5.05 | 3.57 | 1.43 |
| 1050 | Ga–Sb | 3.93 | 2.1 | 5.40 | 3.97 | 1.59 |

## Diffusion

The mean squared displacement of F, in Å²:

| Time (ps) | 820 K | 940 K | 1050 K |
| --- | --- | --- | --- |
| 0.1 | 0.37 | 0.46 | 0.53 |
| 0.2 | 0.81 | 1.10 | 1.34 |
| 0.3 | 1.21 | 1.75 | 2.21 |
| 0.7 | 2.54 | 4.12 | 5.53 |
| 1.2 | 3.83 | 6.72 | 9.36 |
| 2.3 | 6.08 | 11.75 | 17.32 |
| 4.3 | 9.51 | 19.56 | 31.33 |
| 8.0 | 15.11 | 33.44 | 56.34 |
| 15.0 | 25.15 | 58.89 | 103.25 |
| 22.5 | 35.85 | 85.01 | 152.15 |
| 30.0 | 46.39 | 111.09 | 203.65 |
| 37.5 | 57.65 | 137.79 | 254.94 |
| 45.0 | 68.57 | 161.74 | 311.09 |
| 52.5 | 79.69 | 186.37 | 366.10 |
| 60.0 | 91.25 | 208.47 | 421.49 |

The mean squared displacement of Ga, in Å²:

| Time (ps) | 820 K | 940 K | 1050 K |
| --- | --- | --- | --- |
| 0.1 | 0.11 | 0.15 | 0.17 |
| 0.2 | 0.25 | 0.36 | 0.45 |
| 0.3 | 0.38 | 0.61 | 0.79 |
| 0.7 | 0.82 | 1.64 | 2.35 |
| 1.2 | 1.26 | 2.91 | 4.48 |
| 2.3 | 2.04 | 5.63 | 9.25 |
| 4.3 | 3.37 | 10.42 | 18.43 |
| 8.0 | 5.83 | 19.15 | 35.01 |
| 15.0 | 10.19 | 35.63 | 64.62 |
| 22.5 | 14.06 | 51.54 | 95.73 |
| 30.0 | 16.97 | 66.08 | 127.89 |
| 37.5 | 20.75 | 79.29 | 158.57 |
| 45.0 | 25.12 | 91.57 | 189.70 |
| 52.5 | 28.02 | 107.04 | 228.46 |
| 60.0 | 31.35 | 120.41 | 261.13 |

The mean squared displacement of Sb, in Å²:

| Time (ps) | 820 K | 940 K | 1050 K |
| --- | --- | --- | --- |
| 0.1 | 0.11 | 0.14 | 0.15 |
| 0.2 | 0.34 | 0.43 | 0.51 |
| 0.3 | 0.60 | 0.80 | 0.97 |
| 0.7 | 1.55 | 2.44 | 3.30 |
| 1.2 | 2.55 | 4.56 | 6.66 |
| 2.3 | 4.40 | 9.05 | 14.51 |
| 4.3 | 7.47 | 16.62 | 29.18 |
| 8.0 | 13.03 | 30.62 | 56.22 |
| 15.0 | 23.48 | 57.20 | 108.86 |
| 22.5 | 35.05 | 84.02 | 161.71 |
| 30.0 | 47.36 | 109.47 | 218.77 |
| 37.5 | 59.71 | 137.06 | 274.07 |
| 45.0 | 71.11 | 160.63 | 335.21 |
| 52.5 | 83.14 | 190.52 | 392.85 |
| 60.0 | 94.90 | 215.68 | 452.37 |

D is a sixth of the slope between a tenth and four tenths of the run, with an error from resampling the atoms. The table has it in 10⁻⁵ cm²/s, which is a tenth of an Å²/ps.

| Element | 820 K | 940 K | 1050 K |
| --- | --- | --- | --- |
| F | 2.45 ± 0.13 | 5.57 ± 0.27 | 11.83 ± 0.54 |
| Ga | 0.79 ± 0.15 | 3.10 ± 0.39 | 7.28 ± 0.83 |
| Sb | 2.65 ± 0.22 | 5.87 ± 0.46 | 12.77 ± 0.88 |

## Ionic conductivity

If the ions moved independently with their nominal charges, σ would be Σ N q² D / (V kT), which is 16.02 S/cm when q is in e, D in Å²/ps, V in Å³ and kT in eV. At 820 K that is 16.02 × (252 × 1² × 0.2446 + 24 × 3² × 0.0790 + 60 × 3² × 0.2652)/(7155 × 0.0707) = 7.03 S/cm. Ions that are bound in a complex move together and carry less. So the second value uses the growth of the squared total dipole, Σ q r, between 1 and 3 ps, in the place of 6 t Σ N q² D. Its error is from five blocks.

| T (K) | Independent (S/cm) | Dipole's growth over 6 t V (e²/Å ps) | Together (S/cm) |
| --- | --- | --- | --- |
| 820 | 7.03 ± 0.41 | 7.08e-3 ± 7.27e-4 | 1.60 ± 0.16 |
| 940 | 12.32 ± 0.64 | 1.04e-2 ± 1.32e-3 | 2.05 ± 0.26 |
| 1050 | 20.88 ± 0.96 | 8.44e-3 ± 5.69e-4 | 1.50 ± 0.10 |

## Viscosity

The viscosity is V/kT times the integral of a shear stress's correlation with itself. Five independent shear stresses were followed, each in two halves of the run, and the error is the standard error of those ten. The table has the integral in mPa s against its upper limit.

| Limit (ps) | 820 K | 940 K | 1050 K |
| --- | --- | --- | --- |
| 0.2 | 0.81 ± 0.02 | 0.39 ± 0.02 | 0.29 ± 0.01 |
| 0.4 | 0.92 ± 0.04 | 0.41 ± 0.03 | 0.31 ± 0.01 |
| 0.6 | 1.06 ± 0.06 | 0.44 ± 0.03 | 0.32 ± 0.02 |
| 0.8 | 1.12 ± 0.08 | 0.46 ± 0.04 | 0.34 ± 0.02 |
| 1.0 | 1.20 ± 0.10 | 0.46 ± 0.04 | 0.35 ± 0.02 |
| 1.2 | 1.27 ± 0.12 | 0.47 ± 0.04 | 0.35 ± 0.03 |
| 1.4 | 1.31 ± 0.13 | 0.48 ± 0.05 | 0.34 ± 0.03 |
| 1.6 | 1.32 ± 0.15 | 0.49 ± 0.05 | 0.35 ± 0.03 |
| 1.8 | 1.39 ± 0.16 | 0.50 ± 0.05 | 0.34 ± 0.03 |
| 2.0 | 1.44 ± 0.17 | 0.49 ± 0.04 | 0.35 ± 0.04 |
| 2.2 | 1.47 ± 0.18 | 0.49 ± 0.04 | 0.35 ± 0.04 |
| 2.4 | 1.49 ± 0.20 | 0.48 ± 0.04 | 0.36 ± 0.04 |
| 2.6 | 1.48 ± 0.22 | 0.46 ± 0.05 | 0.37 ± 0.05 |
| 2.8 | 1.48 ± 0.23 | 0.48 ± 0.05 | 0.38 ± 0.05 |
| 3.0 | 1.52 ± 0.23 | 0.49 ± 0.05 | 0.38 ± 0.05 |
| 3.2 | 1.55 ± 0.23 | 0.50 ± 0.06 | 0.38 ± 0.05 |
| 3.4 | 1.58 ± 0.24 | 0.52 ± 0.06 | 0.38 ± 0.06 |
| 3.6 | 1.58 ± 0.25 | 0.51 ± 0.06 | 0.40 ± 0.06 |
| 3.8 | 1.56 ± 0.25 | 0.49 ± 0.06 | 0.40 ± 0.06 |
| 4.0 | 1.59 ± 0.26 | 0.48 ± 0.06 | 0.40 ± 0.06 |

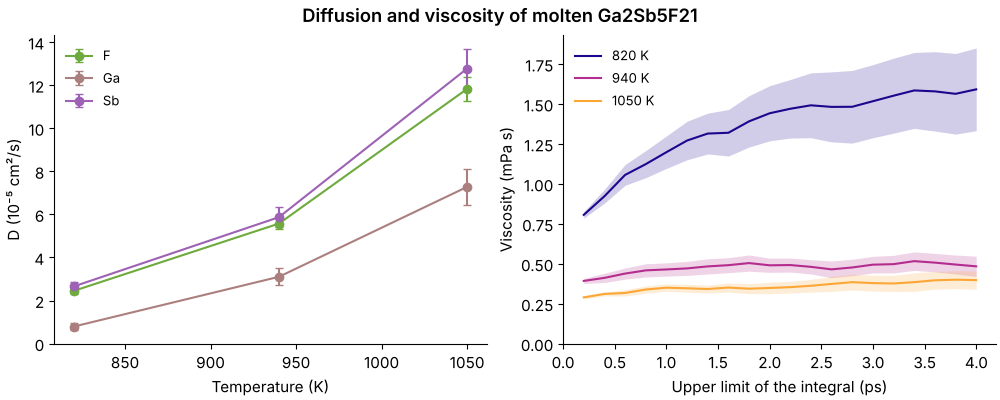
Each element's diffusion coefficient in molten Ga2Sb5F21 against temperature (left), and the Green–Kubo integral of its shear stress with its standard error (right). Its noise grows with the limit, so a viscosity is read from the first stretch that rises by under 15%, if there is one, and leaves out any later drift.

Noise grows with the limit, so the value taken is the mean over the first stretch, from 0.6, 1, 1.4 or 2 ps to twice that, in which the integral rises by under 15%. Half that stretch's change is added to its error in quadrature. Failing such a stretch the last is used, and gives only a lower limit if the rise is larger than the error. At 820 K it is 1.42 ± 0.20 mPa s, from 1.4 to 2.8 ps. At 940 K it is 0.46 ± 0.04 mPa s, from 0.6 to 1.2 ps. At 1050 K it is 0.34 ± 0.03 mPa s, from 0.6 to 1.2 ps.
